# Infrared spectrum and reflectivity: CsPoF3, polymorph S39

The nominal charges in CsPoF3 are Cs +1, Po +2 and F -1.

## The lines

A vibration absorbs infrared light if it moves charge. Its dipole p is the sum over the atoms of the Born charge times the mass-weighted eigenvector over the root of the mass. The modes are from r²SCAN+rVV10 and the Born charges from r²SCAN, both in our DFT code. A line's strength, averaged over directions, is 974.88 |p|² in km/mol of cells, with p in e/√amu. For the strongest, at 330 cm⁻¹ (A), that is 974.88 × 1.62715 = 1586.3 km/mol, or 198.3 for each of the cell's 8 formula units.

| cm⁻¹ | µm | Symmetry | Strength (km/mol per formula unit) | Share of all (%) | Share along x, y, z (%) | Kinetic energy and motion |
| --- | --- | --- | --- | --- | --- | --- |
| 23.8 | 419.7 | A | 0.0431 | 0.0 | 5 91 4 | Cs 65%, Po 21% |
| 24.6 | 405.8 | A | 0.0491 | 0.0 | 30 70 0 | Cs 61%, Po 31% |
| 26.5 | 377.9 | A | 0.0971 | 0.0 | 3 97 0 | Cs 46%, Po 38%, F 16% |
| 27.3 | 365.8 | A | 2.94 | 0.2 | 4 95 0 | Cs 51%, Po 41% |
| 28.5 | 350.9 | A | 0.0356 | 0.0 | 1 98 1 | Cs 55%, Po 30%, F 16% |
| 34.0 | 294.1 | A | 0.0453 | 0.0 | 18 11 71 | Cs 57%, Po 29% |
| 35.5 | 281.4 | A | 0.972 | 0.1 | 74 0 26 | Cs 49%, Po 45% |
| 38.3 | 261.3 | A | 0.552 | 0.0 | 39 57 4 | Cs 78%, Po 16% |
| 39.0 | 256.3 | A | 0.925 | 0.1 | 25 72 3 | Cs 68%, Po 27% |
| 39.8 | 251.4 | A | 0.0607 | 0.0 | 0 74 26 | Cs 49%, Po 45% |
| 40.1 | 249.3 | A | 0.0725 | 0.0 | 15 82 3 | Cs 51%, Po 43% |
| 42.4 | 236.0 | A | 0.0075 | 0.0 | 61 0 39 | Cs 77%, Po 16% |
| 44.9 | 222.9 | A | 0.217 | 0.0 | 59 13 28 | Po 48%, Cs 48% |
| 45.2 | 221.2 | A | 0.898 | 0.1 | 45 23 31 | Cs 66%, Po 29% |
| 47.7 | 209.5 | A | 0.0446 | 0.0 | 20 65 15 | Cs 52%, Po 46% |
| 48.7 | 205.2 | A | 2.84 | 0.2 | 2 3 95 | Cs 69%, Po 20% |
| 49.6 | 201.5 | A | 0.819 | 0.1 | 8 56 37 | Cs 52%, Po 40% |
| 50.7 | 197.2 | A | 0.432 | 0.0 | 6 26 68 | Cs 55%, Po 37% |
| 53.1 | 188.3 | A | 0.438 | 0.0 | 58 2 40 | Cs 40%, Po 37%, F 23% |
| 54.0 | 185.2 | A | 0.243 | 0.0 | 37 58 5 | Po 72%, Cs 23% |
| 56.4 | 177.4 | A | 0.0924 | 0.0 | 3 77 20 | Po 53%, Cs 26%, F 21% |
| 58.8 | 170.2 | A | 1.23 | 0.1 | 12 86 2 | Cs 44%, Po 35%, F 22% |
| 61.7 | 162.1 | A | 1.21 | 0.1 | 8 65 26 | Cs 65%, F 22% |
| 63.7 | 157.1 | A | 0.273 | 0.0 | 40 11 49 | Cs 63%, Po 24% |
| 66.0 | 151.4 | A | 0.0497 | 0.0 | 2 13 85 | Po 56%, Cs 25%, F 19% |
| 67.1 | 149.0 | A | 1.85 | 0.1 | 18 56 26 | Cs 52%, F 29%, Po 19% |
| 68.2 | 146.5 | A | 2.86 | 0.2 | 30 5 66 | Cs 59%, Po 26% |
| 69.1 | 144.6 | A | 1.42 | 0.1 | 28 29 43 | Cs 54%, Po 38% |
| 70.8 | 141.2 | A | 1.37 | 0.1 | 6 90 3 | Po 50%, Cs 43% |
| 71.2 | 140.4 | A | 1.79 | 0.1 | 12 87 1 | Cs 59%, Po 33% |
| 72.8 | 137.3 | A | 10.2 | 0.8 | 46 1 53 | Cs 59%, F 27% |
| 75.1 | 133.1 | A | 4.24 | 0.3 | 19 53 27 | Cs 49%, Po 27%, F 24% |
| 76.7 | 130.3 | A | 0.857 | 0.1 | 80 6 14 | Cs 75% |
| 78.8 | 126.9 | A | 2.81 | 0.2 | 72 15 12 | Cs 57%, Po 23%, F 20% |
| 81.1 | 123.4 | A | 3.16 | 0.2 | 5 95 0 | Cs 40%, Po 32%, F 29% |
| 85.2 | 117.4 | A | 1.42 | 0.1 | 61 14 25 | Cs 43%, F 37%, Po 19% |
| 85.8 | 116.5 | A | 0.352 | 0.0 | 44 0 56 | Cs 55%, F 29%, Po 16% |
| 89.5 | 111.7 | A | 3.28 | 0.2 | 64 8 28 | Cs 39%, Po 36%, F 26% |
| 91.1 | 109.8 | A | 5.41 | 0.4 | 15 2 84 | F 49%, Cs 36%, Po 16% |
| 92.7 | 107.8 | A | 14.6 | 1.1 | 37 3 60 | Cs 40%, F 38%, Po 22% |
| 94.1 | 106.3 | A | 11.8 | 0.9 | 94 5 1 | Cs 44%, Po 30%, F 26% |
| 95.3 | 104.9 | A | 0.370 | 0.0 | 0 8 91 | F 76% |
| 96.9 | 103.3 | A | 0.193 | 0.0 | 10 0 90 | F 54%, Cs 32% |
| 105.9 | 94.4 | A | 2.58 | 0.2 | 70 9 22 | F 87% |
| 106.8 | 93.6 | A | 0.0229 | 0.0 | 69 5 26 | F 86% |
| 109.7 | 91.2 | A | 0.856 | 0.1 | 37 20 43 | F 82% |
| 111.6 | 89.6 | A | 1.27 | 0.1 | 55 18 27 | F 82% |
| 114.0 | 87.7 | A | 1.18 | 0.1 | 17 12 71 | F 49%, Po 47% |
| 116.3 | 86.0 | A | 3.43 | 0.3 | 5 95 0 | F 93% |
| 118.6 | 84.3 | A | 0.851 | 0.1 | 22 22 57 | F 60%, Po 31% |
| 119.2 | 83.9 | A | 0.395 | 0.0 | 5 95 0 | F 64%, Po 27% |
| 127.1 | 78.7 | A | 0.510 | 0.0 | 1 70 29 | Po 92% |
| 129.8 | 77.0 | A | 1.33 | 0.1 | 2 77 21 | F 62%, Po 35% |
| 130.4 | 76.7 | A | 0.491 | 0.0 | 35 41 24 | F 77%, Po 18% |
| 130.5 | 76.6 | A | 0.374 | 0.0 | 26 25 49 | Po 61%, F 37% |
| 131.2 | 76.2 | A | 0.293 | 0.0 | 2 72 27 | Po 78%, F 20% |
| 135.0 | 74.1 | A | 13.9 | 1.0 | 6 94 0 | F 77%, Po 19% |
| 137.5 | 72.7 | A | 3.54 | 0.3 | 63 11 26 | F 92% |
| 139.1 | 71.9 | A | 7.18 | 0.5 | 8 1 91 | F 77%, Po 17% |
| 144.1 | 69.4 | A | 1.50 | 0.1 | 0 61 39 | F 91% |
| 146.0 | 68.5 | A | 15.4 | 1.1 | 0 100 0 | F 87% |
| 149.0 | 67.1 | A | 16.0 | 1.2 | 32 65 2 | F 88% |
| 150.5 | 66.5 | A | 2.32 | 0.2 | 31 69 0 | F 86% |
| 150.8 | 66.3 | A | 9.26 | 0.7 | 7 93 0 | Po 78%, F 21% |
| 151.8 | 65.9 | A | 1.93 | 0.1 | 50 40 10 | F 87% |
| 160.0 | 62.5 | A | 3.68 | 0.3 | 64 3 33 | F 88% |
| 160.7 | 62.2 | A | 3.44 | 0.3 | 7 85 8 | F 89% |
| 163.0 | 61.4 | A | 5.02 | 0.4 | 1 80 19 | F 90% |
| 167.6 | 59.7 | A | 13.8 | 1.0 | 3 93 5 | F 93% |
| 184.8 | 54.1 | A | 28.0 | 2.1 | 8 92 0 | F 96% |
| 186.5 | 53.6 | A | 2.56 | 0.2 | 1 26 73 | F 92% |
| 189.8 | 52.7 | A | 78.4 | 5.8 | 6 94 0 | F 90% |
| 191.9 | 52.1 | A | 3.17 | 0.2 | 36 63 0 | F 95% |
| 206.7 | 48.4 | A | 49.9 | 3.7 | 7 93 0 | F 89% |
| 208.6 | 47.9 | A | 6.82 | 0.5 | 13 3 84 | F 90% |
| 214.7 | 46.6 | A | 7.08 | 0.5 | 2 89 9 | F 97% |
| 215.1 | 46.5 | A | 13.9 | 1.0 | 11 88 1 | F 96% |
| 219.9 | 45.5 | A | 19.9 | 1.5 | 6 94 1 | F 90% |
| 220.3 | 45.4 | A | 24.1 | 1.8 | 30 70 0 | F 93% |
| 224.2 | 44.6 | A | 4.45 | 0.3 | 3 92 5 | F 96% |
| 225.3 | 44.4 | A | 11.8 | 0.9 | 80 12 8 | F 94% |
| 233.5 | 42.8 | A | 20.9 | 1.5 | 5 1 94 | F 93% |
| 236.4 | 42.3 | A | 3.72 | 0.3 | 1 98 0 | F 97% |
| 248.0 | 40.3 | A | 7.35 | 0.5 | 10 90 0 | F 98% |
| 249.6 | 40.1 | A | 3.04 | 0.2 | 25 73 2 | F 98% |
| 250.9 | 39.9 | A | 11.9 | 0.9 | 53 47 0 | F 96% |
| 254.1 | 39.4 | A | 23.4 | 1.7 | 3 97 0 | F 96% |
| 263.9 | 37.9 | A | 30.2 | 2.2 | 4 96 0 | F 95% |
| 266.6 | 37.5 | A | 0.970 | 0.1 | 2 12 87 | F 95% |
| 268.5 | 37.2 | A | 13.0 | 1.0 | 52 48 0 | F 96% |
| 269.7 | 37.1 | A | 17.3 | 1.3 | 87 13 0 | F 96% |
| 281.3 | 35.5 | A | 8.61 | 0.6 | 91 5 4 | F 98% |
| 283.2 | 35.3 | A | 10.9 | 0.8 | 2 98 0 | F 97% |
| 295.0 | 33.9 | A | 24.2 | 1.8 | 70 28 2 | F 93%; stretches Po–F |
| 295.4 | 33.9 | A | 13.8 | 1.0 | 82 18 0 | F 93%; stretches Po–F |
| 314.1 | 31.8 | A | 66.1 | 4.9 | 4 0 96 | F 87%; stretches Po–F |
| 317.8 | 31.5 | A | 3.35 | 0.2 | 1 68 31 | F 92%; stretches Po–F |
| 330.1 | 30.3 | A | 198 | 14.7 | 29 2 68 | F 90%; stretches Po–F |
| 340.3 | 29.4 | A | 5.93 | 0.4 | 16 67 17 | F 91%; stretches Po–F |
| 347.0 | 28.8 | A | 99.5 | 7.4 | 3 1 97 | F 87%; stretches Po–F |
| 351.2 | 28.5 | A | 96.1 | 7.1 | 84 4 13 | F 89%; stretches Po–F |
| 353.1 | 28.3 | A | 9.22 | 0.7 | 58 37 5 | F 89%; stretches Po–F |
| 363.3 | 27.5 | A | 27.8 | 2.1 | 10 90 0 | F 95%; stretches Po–F |
| 368.0 | 27.2 | A | 20.7 | 1.5 | 98 1 2 | F 91%; stretches Po–F |
| 370.8 | 27.0 | A | 116 | 8.6 | 57 8 35 | F 86%; stretches Po–F |
| 371.3 | 26.9 | A | 27.2 | 2.0 | 62 14 24 | F 86%; stretches Po–F |
| 382.9 | 26.1 | A | 2.19 | 0.2 | 19 16 65 | F 99%; stretches Po–F |
| 384.3 | 26.0 | A | 3.75 | 0.3 | 22 13 65 | F 99%; stretches Po–F |
| 414.0 | 24.2 | A | 0.424 | 0.0 | 10 16 75 | F 98%; stretches Po–F |
| 416.8 | 24.0 | A | 3.79 | 0.3 | 0 9 91 | F 97%; stretches Po–F |
| 422.5 | 23.7 | A | 7.95 | 0.6 | 20 77 3 | F 93%; stretches Po–F |
| 424.7 | 23.5 | A | 4.42 | 0.3 | 48 33 19 | F 95%; stretches Po–F |
| 431.6 | 23.2 | A | 1.37 | 0.1 | 40 10 49 | F 86%; stretches Po–F |
| 472.4 | 21.2 | A | 1.12 | 0.1 | 64 11 24 | F 99%; stretches Po–F |
| 473.4 | 21.1 | A | 1.46 | 0.1 | 46 33 21 | F 99%; stretches Po–F |
| 495.7 | 20.2 | A | 16.1 | 1.2 | 10 90 0 | F 96%; stretches Po–F |
| 497.0 | 20.1 | A | 7.27 | 0.5 | 0 100 0 | F 96%; stretches Po–F |

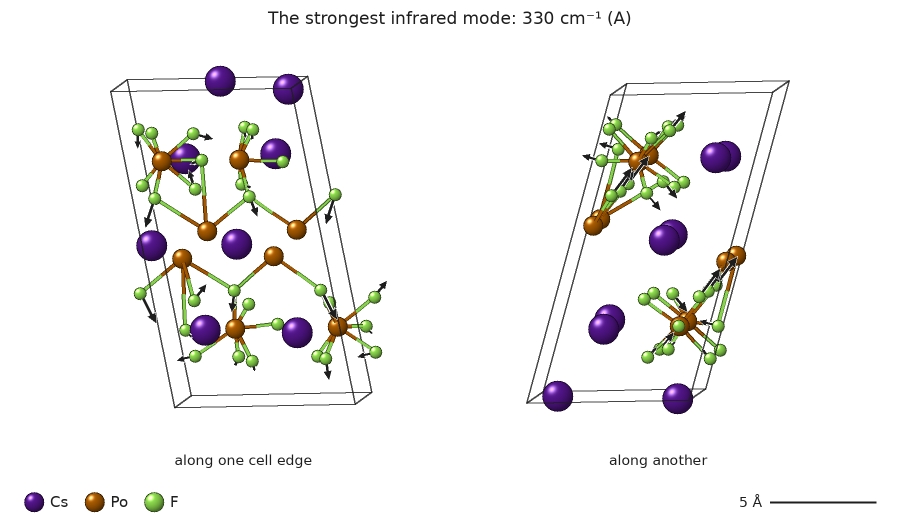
The strongest infrared mode of polymorph S39 of CsPoF3, at 330 cm⁻¹ (A). Its kinetic energy and motion: F 90%; stretches Po–F. The arrows give the atoms' displacements, much enlarged and seen along two edges of the cell. Those under 15% of the largest are left out.

## The spectrum

A line's oscillator tensor is S(αβ) = 4π(e²/4πε₀) p(α) p(β)/V, with e²/4πε₀ = 14.400 eV Å and V = 955.99 Å³, times 521.47² to put it in cm⁻². With ε∞, from the permittivity's run, in the last row:

| cm⁻¹ | S xx | yy | zz | yz | xz | xy |
| --- | --- | --- | --- | --- | --- | --- |
| 23.8 | 1 | 17 | 1 | -4 | 1 | -4 |
| 24.6 | 6 | 14 | 0 | -1 | 1 | -9 |
| 26.5 | 1 | 40 | 0 | -1 | 0 | -7 |
| 27.3 | 55 | 1183 | 4 | -65 | 14 | -255 |
| 28.5 | 0 | 15 | 0 | -2 | 0 | -1 |
| 34.0 | 3 | 2 | 14 | -5 | -7 | 3 |
| 35.5 | 304 | 2 | 105 | 14 | -178 | -24 |
| 38.3 | 91 | 132 | 10 | 36 | -30 | -110 |
| 39.0 | 96 | 283 | 12 | 58 | -34 | -165 |
| 39.8 | 0 | 19 | 7 | 11 | 0 | 0 |
| 40.1 | 5 | 25 | 1 | 5 | -2 | -11 |
| 42.4 | 2 | 0 | 1 | 0 | 2 | 0 |
| 44.9 | 54 | 12 | 26 | -17 | -37 | 25 |
| 45.2 | 172 | 89 | 118 | -102 | -143 | 124 |
| 47.7 | 4 | 12 | 3 | 6 | -3 | -7 |
| 48.7 | 19 | 41 | 1141 | -217 | -148 | 28 |
| 49.6 | 27 | 193 | 127 | 156 | -58 | -72 |
| 50.7 | 11 | 47 | 125 | -76 | -37 | 23 |
| 53.1 | 108 | 4 | 73 | -18 | -89 | 22 |
| 54.0 | 38 | 60 | 5 | -18 | 14 | -48 |
| 56.4 | 1 | 30 | 8 | 15 | 3 | 6 |
| 58.8 | 61 | 447 | 11 | -71 | -26 | 165 |
| 61.7 | 43 | 336 | 134 | -212 | 76 | -121 |
| 63.7 | 46 | 12 | 56 | 27 | -51 | -24 |
| 66.0 | 0 | 3 | 18 | -7 | -3 | 1 |
| 67.1 | 143 | 438 | 202 | 298 | 170 | 250 |
| 68.2 | 359 | 55 | 793 | 210 | -534 | -141 |
| 69.1 | 168 | 173 | 258 | 211 | -208 | -171 |
| 70.8 | 35 | 525 | 20 | -103 | -27 | 136 |
| 71.2 | 90 | 661 | 4 | -52 | -19 | 244 |
| 72.8 | 1985 | 32 | 2302 | -272 | -2138 | 253 |
| 75.1 | 347 | 958 | 485 | -681 | 410 | -577 |
| 76.7 | 290 | 21 | 50 | -33 | -121 | 79 |
| 78.8 | 856 | 183 | 147 | -164 | 355 | -396 |
| 81.1 | 72 | 1260 | 1 | 30 | 7 | 302 |
| 85.2 | 367 | 83 | 151 | 112 | 235 | 175 |
| 85.8 | 65 | 0 | 84 | -3 | 74 | -3 |
| 89.5 | 884 | 110 | 392 | -208 | -589 | 312 |
| 91.1 | 333 | 39 | 1912 | 272 | 797 | 113 |
| 92.7 | 2291 | 206 | 3670 | 868 | 2899 | 686 |
| 94.1 | 4678 | 264 | 58 | 124 | 521 | 1111 |
| 95.3 | 0 | 13 | 143 | 43 | -7 | -2 |
| 96.9 | 8 | 0 | 73 | 0 | 25 | 0 |
| 105.9 | 762 | 93 | 235 | -148 | -423 | 266 |
| 106.8 | 7 | 0 | 2 | 1 | -4 | -2 |
| 109.7 | 134 | 73 | 155 | -106 | -144 | 99 |
| 111.6 | 294 | 99 | 145 | 119 | -206 | -170 |
| 114.0 | 86 | 59 | 354 | 145 | -175 | -71 |
| 116.3 | 78 | 1369 | 0 | 8 | -2 | -328 |
| 118.6 | 77 | 79 | 203 | 126 | -125 | -78 |
| 119.2 | 8 | 159 | 0 | -3 | 1 | -35 |
| 127.1 | 3 | 150 | 63 | -97 | -13 | 21 |
| 129.8 | 13 | 434 | 117 | -226 | -39 | 74 |
| 130.4 | 72 | 85 | 50 | -65 | -60 | 78 |
| 130.5 | 41 | 39 | 77 | -55 | -57 | 40 |
| 131.2 | 2 | 89 | 33 | 54 | -8 | -13 |
| 135.0 | 357 | 5507 | 2 | 116 | -29 | -1401 |
| 137.5 | 945 | 159 | 390 | -249 | 607 | -388 |
| 139.1 | 245 | 41 | 2748 | 336 | -821 | -100 |
| 144.1 | 0 | 386 | 247 | 309 | -3 | -4 |
| 146.0 | 0 | 6486 | 15 | 308 | 3 | 54 |
| 149.0 | 2200 | 4411 | 159 | -838 | 592 | -3115 |
| 150.5 | 302 | 679 | 0 | -15 | 10 | -453 |
| 150.8 | 259 | 3651 | 3 | -104 | 28 | -972 |
| 151.8 | 406 | 330 | 81 | -164 | -182 | 366 |
| 160.0 | 997 | 48 | 507 | 157 | -711 | -220 |
| 160.7 | 103 | 1240 | 110 | -370 | 106 | -357 |
| 163.0 | 11 | 1697 | 410 | -835 | 67 | -136 |
| 167.6 | 156 | 5402 | 276 | 1222 | -207 | -917 |
| 184.8 | 957 | 10869 | 2 | 139 | -41 | -3225 |
| 186.5 | 15 | 281 | 783 | -470 | 109 | -65 |
| 189.8 | 2065 | 31058 | 0 | -3 | 1 | -8008 |
| 191.9 | 487 | 851 | 3 | -47 | 35 | -644 |
| 206.7 | 1532 | 19545 | 16 | -560 | 157 | -5471 |
| 208.6 | 382 | 85 | 2415 | -453 | -960 | 180 |
| 214.7 | 59 | 2662 | 268 | 845 | -125 | -395 |
| 215.1 | 631 | 5165 | 65 | -579 | 202 | -1805 |
| 219.9 | 471 | 7853 | 64 | 706 | 173 | 1924 |
| 220.3 | 3085 | 7077 | 14 | -316 | 209 | -4672 |
| 224.2 | 63 | 1728 | 87 | 388 | 74 | 329 |
| 225.3 | 3988 | 592 | 422 | 500 | -1297 | -1536 |
| 233.5 | 461 | 60 | 8318 | -708 | 1958 | -167 |
| 236.4 | 22 | 1546 | 3 | -66 | 8 | -183 |
| 248.0 | 310 | 2792 | 2 | -83 | 28 | -931 |
| 249.6 | 318 | 943 | 22 | -145 | -84 | 547 |
| 250.9 | 2691 | 2343 | 1 | 59 | -63 | -2511 |
| 254.1 | 279 | 9595 | 25 | 494 | -84 | -1637 |
| 263.9 | 505 | 12208 | 28 | 584 | -119 | -2482 |
| 266.6 | 7 | 47 | 356 | 130 | 50 | 18 |
| 268.5 | 2881 | 2621 | 7 | -131 | 138 | -2748 |
| 269.7 | 6349 | 961 | 0 | -18 | -45 | 2470 |
| 281.3 | 3320 | 184 | 133 | -156 | -664 | 783 |
| 283.2 | 100 | 4478 | 5 | 151 | -23 | -668 |
| 295.0 | 7158 | 2860 | 187 | -732 | -1158 | 4525 |
| 295.4 | 4802 | 1027 | 1 | 39 | -83 | -2221 |
| 314.1 | 1232 | 4 | 26703 | -340 | -5737 | 73 |
| 317.8 | 8 | 965 | 441 | -652 | 59 | -88 |
| 330.1 | 24617 | 2075 | 57061 | -10881 | -37479 | 7147 |
| 340.3 | 399 | 1674 | 430 | -848 | 414 | -818 |
| 347.0 | 1203 | 255 | 40551 | 3213 | 6983 | 553 |
| 351.2 | 34029 | 1447 | 5121 | -2722 | -13200 | 7016 |
| 353.1 | 2264 | 1433 | 197 | -531 | -668 | 1801 |
| 363.3 | 1148 | 10569 | 42 | 665 | 219 | 3483 |
| 368.0 | 8555 | 51 | 144 | 86 | 1110 | 662 |
| 370.8 | 28000 | 3848 | 17197 | 8134 | 21944 | 10379 |
| 371.3 | 7163 | 1566 | 2740 | -2071 | 4430 | -3349 |
| 382.9 | 177 | 146 | 603 | -296 | -326 | 160 |
| 384.3 | 346 | 213 | 1023 | -467 | -595 | 271 |
| 414.0 | 17 | 28 | 134 | 61 | -48 | -22 |
| 416.8 | 1 | 138 | 1462 | -450 | 41 | -13 |
| 422.5 | 655 | 2594 | 109 | 533 | -268 | -1304 |
| 424.7 | 900 | 614 | 352 | -465 | -563 | 743 |
| 431.6 | 232 | 60 | 287 | 132 | -258 | -118 |
| 472.4 | 303 | 53 | 115 | 78 | -187 | -127 |
| 473.4 | 281 | 203 | 131 | -163 | -192 | 239 |
| 495.7 | 709 | 6094 | 5 | -173 | 59 | -2078 |
| 497.0 | 6 | 3059 | 6 | -139 | 6 | -133 |
| ε∞ | 2.948 | 3.831 | 2.663 | -0.025 | -0.082 | -0.277 |

Each line is a damped oscillator, which adds S/(ω₀² − ω² − iγω) to ε∞. A harmonic calculation gives no γ, so for drawing and tabulating the curves it is set to 3 cm⁻¹ plus 2% of ω₀, which is a setting and not a result. The peaks' heights rest on that, and their areas don't. With the complex index N = √ε, the reflectivity at normal incidence is |(N − 1)/(N + 1)|² and the absorption coefficient is 4πω Im N, with ω in cm⁻¹. Where a line is strong enough for its longitudinal frequency to lie well above it compared with the damping, the real part of the permittivity along its polarisation is negative over much of the range between the two, so light of that polarisation is strongly reflected there (a reststrahlen band), with a peak reflectivity that depends on the assumed damping. The permittivity has off-diagonal entries, which mix the polarisations, so these curves from its diagonal are approximate.

| cm⁻¹ | ε xx (real, imaginary) | ε yy (real, imaginary) | ε zz (real, imaginary) | Reflectivity along x, y, z (%) | Mean absorption (cm⁻¹) |
| --- | --- | --- | --- | --- | --- |
| 8 | 7.49, 0.03 | 11.92, 0.10 | 7.12, 0.02 | 21.6 30.3 20.7 | 0.835 |
| 16 | 7.67, 0.08 | 12.77, 0.36 | 7.27, 0.06 | 22.0 31.7 21.1 | 5.02 |
| 24 | 8.17, 0.34 | 16.32, 3.38 | 7.58, 0.13 | 23.2 37.0 21.8 | 50.3 |
| 32 | 8.74, 0.80 | 7.29, 1.93 | 8.29, 0.43 | 24.6 22.1 23.5 | 75.6 |
| 40 | 6.72, 1.52 | 8.22, 2.77 | 8.61, 0.83 | 20.4 24.9 24.3 | 153 |
| 48 | 7.17, 0.99 | 10.05, 1.62 | 9.61, 6.41 | 21.1 27.5 31.7 | 286 |
| 56 | 7.96, 0.81 | 10.91, 1.63 | 6.26, 1.18 | 22.9 29.0 18.9 | 147 |
| 64 | 9.87, 1.53 | 10.59, 2.22 | 9.06, 2.18 | 27.1 28.7 26.0 | 252 |
| 72 | 9.98, 7.48 | 8.75, 5.25 | 7.53, 8.36 | 33.6 29.1 33.3 | 1005 |
| 80 | 5.31, 3.96 | 8.12, 4.28 | 4.21, 2.10 | 21.9 26.7 14.9 | 683 |
| 88 | 9.99, 5.22 | 7.79, 1.23 | 8.95, 4.71 | 30.6 22.7 28.6 | 657 |
| 96 | -3.89, 8.71 | 8.29, 1.03 | -2.03, 4.58 | 51.6 23.7 42.2 | 1868 |
| 104 | 1.68, 2.07 | 9.97, 0.70 | 2.01, 1.12 | 10.8 27.0 5.9 | 520 |
| 112 | 2.15, 1.42 | 11.47, 1.48 | 2.97, 1.23 | 7.5 29.9 9.0 | 483 |
| 120 | 3.15, 0.60 | 10.72, 1.88 | 3.28, 0.71 | 8.3 28.8 8.9 | 326 |
| 128 | 4.39, 0.58 | 14.00, 2.64 | 4.41, 0.78 | 12.7 34.0 13.0 | 362 |
| 136 | 4.95, 1.87 | 11.02, 8.15 | 5.53, 2.29 | 16.3 35.3 18.5 | 1167 |
| 144 | 4.97, 1.30 | 15.66, 9.09 | 2.37, 1.47 | 15.4 39.8 8.2 | 1117 |
| 152 | 2.85, 2.53 | 3.37, 9.51 | 3.34, 0.62 | 13.7 36.3 9.0 | 1716 |
| 160 | 3.50, 1.58 | 9.07, 4.83 | 3.89, 1.08 | 11.6 28.9 11.7 | 977 |
| 168 | 3.86, 0.58 | 8.16, 7.28 | 3.59, 0.61 | 10.9 31.8 9.9 | 1046 |
| 176 | 4.72, 0.44 | 12.53, 3.91 | 4.13, 0.27 | 13.8 32.7 11.6 | 526 |
| 184 | 5.52, 1.42 | 19.09, 15.74 | 4.66, 0.59 | 17.2 46.7 13.7 | 1631 |
| 192 | 3.95, 1.89 | -5.95, 20.39 | 4.51, 0.39 | 13.7 60.2 13.0 | 3410 |
| 200 | 4.93, 0.78 | 3.27, 6.71 | 5.21, 0.45 | 14.7 29.3 15.4 | 1443 |
| 208 | 5.10, 1.76 | -0.49, 14.93 | 5.31, 1.87 | 16.5 49.6 17.3 | 3101 |
| 216 | 5.88, 2.06 | 0.32, 11.48 | 4.85, 0.88 | 19.0 44.0 14.5 | 2696 |
| 224 | 4.16, 3.56 | -6.14, 7.58 | 5.89, 1.18 | 19.2 60.0 17.9 | 3634 |
| 232 | 3.43, 1.30 | -1.83, 2.66 | 5.96, 4.32 | 10.7 43.3 23.7 | 2692 |
| 240 | 4.56, 0.76 | 0.94, 2.37 | 2.79, 1.37 | 13.5 14.7 8.9 | 1483 |
| 248 | 5.59, 1.68 | 3.57, 5.09 | 4.01, 0.51 | 17.7 24.0 11.4 | 1693 |
| 256 | 4.97, 1.39 | -0.23, 6.44 | 4.74, 0.38 | 15.6 35.7 13.8 | 2384 |
| 264 | 6.56, 2.31 | -0.68, 7.57 | 5.35, 0.46 | 21.0 39.6 15.8 | 2851 |
| 272 | 3.58, 3.62 | -2.64, 3.03 | 5.81, 0.44 | 18.8 50.3 17.2 | 3174 |
| 280 | 4.70, 2.45 | -0.25, 2.29 | 6.54, 0.54 | 17.0 23.9 19.3 | 2090 |
| 288 | 5.45, 2.17 | -0.57, 1.75 | 7.45, 0.71 | 18.2 28.2 21.7 | 2032 |
| 296 | 3.61, 4.96 | -0.33, 1.98 | 8.79, 1.18 | 23.5 24.3 24.8 | 2979 |
| 304 | 3.60, 1.58 | 0.21, 0.70 | 11.13, 2.46 | 11.9 11.6 29.8 | 1634 |
| 312 | 5.41, 1.52 | 1.13, 0.55 | 12.77, 9.23 | 17.0 1.6 37.9 | 2348 |
| 320 | 7.12, 2.21 | 1.55, 0.70 | 7.96, 7.42 | 22.1 2.9 31.9 | 2535 |
| 328 | 8.10, 7.38 | 2.11, 0.95 | 10.28, 17.01 | 31.9 5.4 45.8 | 5092 |
| 336 | 3.02, 4.60 | 2.18, 0.91 | -2.34, 9.91 | 22.3 5.5 47.7 | 5514 |
| 344 | 6.77, 5.01 | 2.46, 1.03 | 2.56, 11.54 | 26.2 6.7 41.0 | 4873 |
| 352 | 2.02, 11.55 | 2.85, 1.62 | -6.94, 8.68 | 41.6 10.0 61.5 | 8361 |
| 360 | 1.18, 5.48 | 3.16, 2.68 | -3.52, 3.45 | 28.4 14.7 55.8 | 6398 |
| 368 | 2.11, 10.50 | 0.87, 2.80 | -1.12, 5.21 | 39.6 17.6 37.2 | 7532 |
| 376 | -6.09, 5.87 | 0.28, 1.26 | -4.49, 3.38 | 62.6 12.8 63.0 | 8912 |
| 384 | -3.65, 1.93 | 0.98, 0.54 | -3.01, 1.53 | 68.0 1.7 67.2 | 6475 |
| 392 | -2.04, 0.91 | 1.44, 0.29 | -1.99, 0.75 | 67.7 1.2 71.5 | 4954 |
| 400 | -1.02, 0.55 | 1.81, 0.21 | -1.15, 0.48 | 61.0 2.3 67.5 | 3714 |
| 408 | -0.33, 0.40 | 2.13, 0.22 | -0.52, 0.42 | 42.9 3.6 50.9 | 2566 |
| 416 | 0.18, 0.38 | 2.40, 0.41 | -0.21, 0.60 | 12.7 5.0 28.0 | 1962 |
| 424 | 0.38, 0.52 | 2.10, 0.73 | -0.12, 0.42 | 6.9 4.6 28.5 | 2018 |
| 432 | 0.50, 0.31 | 2.06, 0.28 | 0.12, 0.28 | 3.7 3.4 17.4 | 1106 |
| 440 | 0.76, 0.18 | 2.28, 0.15 | 0.36, 0.17 | 0.7 4.2 6.4 | 533 |
| 448 | 0.98, 0.13 | 2.46, 0.11 | 0.58, 0.13 | 0.1 4.9 2.0 | 347 |
| 456 | 1.17, 0.12 | 2.61, 0.10 | 0.76, 0.10 | 0.2 5.6 0.6 | 277 |
| 464 | 1.34, 0.12 | 2.77, 0.12 | 0.91, 0.10 | 0.6 6.2 0.1 | 270 |
| 472 | 1.43, 0.18 | 2.92, 0.18 | 1.02, 0.11 | 0.9 6.9 0.1 | 358 |
| 480 | 1.49, 0.12 | 3.09, 0.25 | 1.11, 0.08 | 1.0 7.6 0.1 | 323 |
| 488 | 1.61, 0.11 | 3.36, 0.60 | 1.21, 0.06 | 1.5 9.1 0.2 | 482 |
| 496 | 1.64, 0.17 | 2.75, 1.45 | 1.30, 0.05 | 1.6 9.1 0.4 | 1061 |
| 504 | 1.68, 0.09 | 2.08, 0.60 | 1.38, 0.05 | 1.7 4.2 0.6 | 549 |
| 512 | 1.76, 0.06 | 2.33, 0.23 | 1.45, 0.04 | 2.0 4.5 0.9 | 241 |
| 520 | 1.84, 0.04 | 2.51, 0.12 | 1.51, 0.04 | 2.3 5.2 1.1 | 150 |
| 528 | 1.90, 0.04 | 2.64, 0.08 | 1.57, 0.03 | 2.5 5.7 1.3 | 111 |
| 536 | 1.95, 0.03 | 2.73, 0.06 | 1.63, 0.03 | 2.8 6.0 1.5 | 90.4 |
| 544 | 2.00, 0.03 | 2.80, 0.04 | 1.67, 0.03 | 3.0 6.3 1.6 | 77.1 |
| 552 | 2.05, 0.03 | 2.86, 0.03 | 1.72, 0.03 | 3.1 6.6 1.8 | 67.7 |
| 560 | 2.09, 0.02 | 2.91, 0.03 | 1.76, 0.02 | 3.3 6.8 2.0 | 60.6 |
| 568 | 2.13, 0.02 | 2.95, 0.03 | 1.80, 0.02 | 3.5 7.0 2.1 | 55.0 |
| 576 | 2.16, 0.02 | 2.99, 0.02 | 1.83, 0.02 | 3.6 7.1 2.3 | 50.4 |

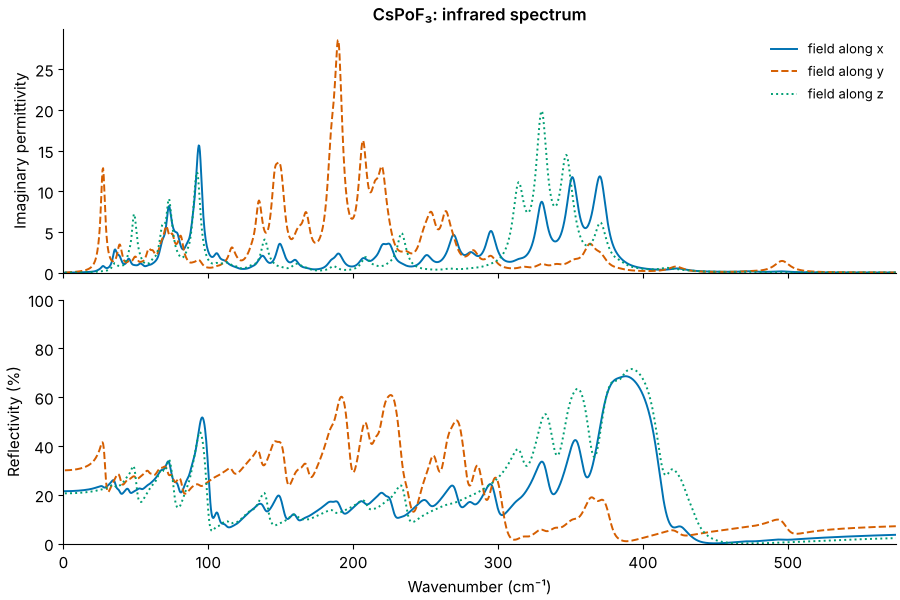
The imaginary permittivity (top) and the reflectivity at normal incidence (bottom) of polymorph S39 of CsPoF3, for light polarised along each Cartesian axis. Each line has an assumed width of 3 cm⁻¹ plus 2% of its frequency.

Without damping, the widest bands of negative permittivity are 385–412 cm⁻¹ along x and z; 269–278 cm⁻¹ along y. The widest bands were found on a grid that stops at some weak modes' narrow breaks and steps over others; with no break under 0.5 cm⁻¹ ending one, the widest is 371–413 cm⁻¹ along x, 220–234 cm⁻¹ along y and 371–412 cm⁻¹ along z; only bands with an end that moves by over 3% are named, and only for this ordering.

## Error bars

The whole strength is 1353 ± 81 km/mol per formula unit. Worked out again, it changes by 81.0 with the Born charges raised by the program's estimate of their error.

The error bars are numerical, and rounded up. They leave out the functional's own error, which is usually the larger, and all effects of temperature.

## Limits

Widths are assumed. Overtones, combinations, free carriers and the shifts that a powder's grains cause are left out.
